# Charges and bonding: ErAs3O9, polymorph S2

The nominal charges in ErAs3O9 are Er +3, As +5 and O -2.

It is one ordered structure, in space group P-3m1.

Bader's analysis divides space at the surfaces across which the electron density has no gradient, so that each nucleus has a basin. The basins were found in the density of all electrons, rebuilt from the projector-augmented waves, with the weights of Yu and Trinkle in critic2. The smooth valence density was then added up in them, since a grid can't resolve the cusps at the nuclei.

The cell has 26 atoms, and these vectors in Å, which fix the axes x, y and z and all fractional coordinates: a₁ = (0.0000, 0.0000, 4.8709); a₂ = (8.3535, 0.0000, 0.0000); a₃ = (-4.1768, 7.2344, 0.0000). The 4f electrons of Er are kept in the core, so their levels, moments and transitions are left out. The density is that of r²SCAN+rVV10 in VASP at 600 eV, on a 5×3×3 mesh of k-points, and is tabulated on a grid of 72×120×120 points.

```
       N       E                     dE             d eps       ncg     rms          rms(c)
DAV:   1    -0.306158959762E+03   -0.30616E+03   -0.56679E+00  4776   0.197E+01    0.302E+00
DAV:   2    -0.306189737000E+03   -0.30777E-01   -0.45971E-01  4840   0.384E+00    0.177E+00
DAV:   3    -0.306187282358E+03    0.24546E-02   -0.65915E-02  5200   0.185E+00    0.405E-01
DAV:   4    -0.306186939008E+03    0.34335E-03   -0.75978E-03  4568   0.753E-01    0.154E-01
DAV:   5    -0.306186670738E+03    0.26827E-03   -0.28463E-03  5320   0.369E-01    0.288E-02
DAV:   6    -0.306186706556E+03   -0.35818E-04   -0.38285E-04  4408   0.131E-01    0.183E-02
DAV:   7    -0.306186724894E+03   -0.18338E-04   -0.30228E-05  3104   0.470E-02    0.898E-03
DAV:   8    -0.306186725102E+03   -0.20800E-06   -0.63379E-06  2352   0.339E-02
   1 F= -.30618673E+03 E0= -.30618673E+03  d E =-.425451E-14
```

This is critic2's table, with the atoms in order of atomic number. Volumes are in bohr³, each of 0.14818 Å³. The last column has the valence electrons in each basin, and the columns cp, ncp and mult, which label the sites, aren't used. Nor are Pop and Lap, the sums of the whole density and its Laplacian, which the cusps spoil.

```
* Integrated atomic properties
# Integrable properties 1 to 4
# Id   cp   ncp   Name  Z   mult     Volume            Pop             Lap          electrons
  1    1    1      O    8   --   8.12617133E+01  9.42273357E+00  3.01482320E-01  7.23955920E+00
  2    2    1      O    8   --   8.12581312E+01  9.42258683E+00  5.31287799E-01  7.23947310E+00
  3    3    1      O    8   --   8.12559783E+01  9.42268834E+00  5.32985284E-01  7.23945267E+00
  4    4    2      O    8   --   9.70603981E+01  9.12467489E+00  2.04045491E+00  7.14215405E+00
  5    5    2      O    8   --   9.70601364E+01  9.12466485E+00  7.96216727E-01  7.14214573E+00
  6    6    2      O    8   --   9.70542702E+01  9.12458850E+00  7.94817394E-01  7.14206592E+00
  7    7    3      O    8   --   8.33620540E+01  9.19867648E+00 -2.21215099E+00  7.23053680E+00
  8    8    3      O    8   --   8.33621684E+01  9.19865135E+00 -2.00456492E+00  7.23051228E+00
  9    9    3      O    8   --   8.33556978E+01  9.19855820E+00 -1.98164381E+00  7.23041832E+00
  10   10   2      O    8   --   9.70603981E+01  9.12467489E+00  2.04045373E+00  7.14215405E+00
  11   11   2      O    8   --   9.70600695E+01  9.12466383E+00  7.97412544E-01  7.14214130E+00
  12   12   2      O    8   --   9.70543370E+01  9.12458952E+00  7.93628371E-01  7.14207034E+00
  13   13   3      O    8   --   8.33622275E+01  9.19865164E+00 -2.00362547E+00  7.23051114E+00
  14   14   3      O    8   --   8.33556387E+01  9.19855791E+00 -1.98258077E+00  7.23041946E+00
  15   15   3      O    8   --   8.33620540E+01  9.19867648E+00 -2.21215779E+00  7.23053680E+00
  16   16   1      O    8   --   8.12617133E+01  9.42273357E+00  3.01479414E-01  7.23955920E+00
  17   17   1      O    8   --   8.12580743E+01  9.42270992E+00  5.32048096E-01  7.23947391E+00
  18   18   1      O    8   --   8.12560352E+01  9.42256525E+00  5.32225829E-01  7.23945186E+00
  19   19   4      As   33  --   4.00448731E+01  2.97361310E+01 -1.05216799E-01  1.21351887E+01
  20   20   4      As   33  --   4.00467037E+01  2.97380510E+01  1.53215581E-01  1.21352365E+01
  21   21   4      As   33  --   4.00443282E+01  2.97380060E+01  1.54148158E-01  1.21351914E+01
  22   22   4      As   33  --   4.00443108E+01  2.97367557E+01  1.54896541E-01  1.21351900E+01
  23   23   4      As   33  --   4.00449080E+01  2.97386315E+01 -1.06862536E-01  1.21351917E+01
  24   24   4      As   33  --   4.00466863E+01  2.97368008E+01  1.53961716E-01  1.21352350E+01
  25   25   5      Er   68  --   8.80658185E+01  6.56497642E+01  9.99044369E-01  6.75806269E+00
  26   26   5      Er   68  --   8.80658185E+01  6.56497642E+01  9.99044296E-01  6.75806269E+00
------------------------------------------------------------------------------------------------
  Sum                            1.98646454E+03  4.76199550E+02 -7.53476170E-11  2.15999995E+02
```

critic2 took 2.7 s, reading the grids included, with 16 threads (AMD EPYC).

The basins hold 216.000 of the cell's 216 valence electrons, and fill 294.36 of its 294.36 Å³. An atom's charge is the valence count that the calculation gives it, less the electrons N in its basin. Its radius is that of a sphere of the basin's volume.

| Site | Atoms | Fractional position | Valence | N | Charge (e) | Volume (Å³) | Radius (Å) |
| --- | --- | --- | --- | --- | --- | --- | --- |
| Er | 2 | 0.005 0.667 0.333 | 9 | 6.758 | +2.242 | 13.05 | 1.46 |
| As | 6 | 0.500 0.672 0.672 | 15 | 12.135 | +2.865 | 5.93 | 1.12 |
| O1 | 6 | 0.290 0.542 0.458 | 6 | 7.240 | -1.240 | 12.04 | 1.42 |
| O2 | 6 | 0.710 0.128 0.872 | 6 | 7.142 | -1.142 | 14.38 | 1.51 |
| O3 | 6 | 0.715 0.788 0.212 | 6 | 7.230 | -1.230 | 12.35 | 1.43 |

For an error bar the charges were found again in r²SCAN with lighter settings: 500 eV, a 2×2×2 mesh, a grid of 60×100×100 points and no rVV10.

```
* Integrated atomic properties
# Integrable properties 1 to 4
# Id   cp   ncp   Name  Z   mult     Volume            Pop             Lap          electrons
  1    1    1      O    8   --   8.12350767E+01  9.19031641E+00  1.32887596E-01  7.24056125E+00
  2    2    1      O    8   --   8.12285996E+01  9.19018591E+00 -1.10546126E+00  7.24045029E+00
  3    3    1      O    8   --   8.12291123E+01  9.19024958E+00 -1.10711817E+00  7.24047560E+00
  4    4    2      O    8   --   9.70433291E+01  9.06753613E+00 -2.14096539E+00  7.14211566E+00
  5    5    2      O    8   --   9.70341875E+01  9.06741993E+00  4.67143887E-01  7.14198463E+00
  6    6    2      O    8   --   9.70350760E+01  9.06741914E+00  4.67268137E-01  7.14201382E+00
  7    7    3      O    8   --   8.33485884E+01  9.24945775E+00  6.13419465E+00  7.23198983E+00
  8    8    3      O    8   --   8.33374664E+01  9.24931609E+00 -3.62305762E+00  7.23181183E+00
  9    9    3      O    8   --   8.33427177E+01  9.24933517E+00 -3.62246649E+00  7.23190567E+00
  10   10   2      O    8   --   9.70433291E+01  9.06753613E+00 -2.14097958E+00  7.14211566E+00
  11   11   2      O    8   --   9.70341178E+01  9.06738563E+00  4.64263097E-01  7.14198008E+00
  12   12   2      O    8   --   9.70351457E+01  9.06745345E+00  4.70184977E-01  7.14201837E+00
  13   13   3      O    8   --   8.33375231E+01  9.24924013E+00 -3.61279903E+00  7.23181054E+00
  14   14   3      O    8   --   8.33426610E+01  9.24941114E+00 -3.63271377E+00  7.23190696E+00
  15   15   3      O    8   --   8.33485884E+01  9.24945775E+00  6.13417115E+00  7.23198983E+00
  16   16   1      O    8   --   8.12350767E+01  9.19031641E+00  1.32866899E-01  7.24056125E+00
  17   17   1      O    8   --   8.12285449E+01  9.19022570E+00 -1.09511494E+00  7.24045127E+00
  18   18   1      O    8   --   8.12291670E+01  9.19020979E+00 -1.11743239E+00  7.24047462E+00
  19   19   4      As   33  --   4.00606386E+01  4.12493362E+01  4.17007298E+00  1.21330793E+01
  20   20   4      As   33  --   4.00581958E+01  4.12272480E+01 -9.40950359E-02  1.21330459E+01
  21   21   4      As   33  --   4.00590828E+01  4.12272737E+01 -9.35611470E-02  1.21330717E+01
  22   22   4      As   33  --   4.00590658E+01  4.12419691E+01 -9.51145405E-02  1.21330703E+01
  23   23   4      As   33  --   4.00606727E+01  4.12199455E+01  4.15912602E+00  1.21330820E+01
  24   24   4      As   33  --   4.00581788E+01  4.12419434E+01 -9.56473390E-02  1.21330446E+01
  25   25   5      Er   68  --   8.82202003E+01  5.98596863E+01  4.22173006E-01  6.75748991E+00
  26   26   5      Er   68  --   8.82202003E+01  5.98596863E+01  4.22174302E-01  6.75748991E+00
------------------------------------------------------------------------------------------------
  Sum                            1.98646454E+03  5.32169561E+02 -1.22501509E-10  2.15999991E+02
```

critic2 took 1.3 s, reading the grids included, with 16 threads (Intel(R) Xeon(R) Processor).

Then they were found with those settings in the hybrid HSE06.

```
       N       E                     dE             d eps       ncg     rms          rms(c)
DAV:   1    -0.216174361577E+03   -0.21617E+03   -0.66797E+00  1188   0.210E+01    0.493E+00
DAV:   2    -0.216349810554E+03   -0.17545E+00   -0.16247E+00  1700   0.939E+00    0.412E+00
DAV:   3    -0.216350782514E+03   -0.97196E-03   -0.10407E-01  1756   0.248E+00    0.309E+00
DAV:   4    -0.216344983958E+03    0.57986E-02   -0.13902E-02  1360   0.709E-01    0.226E+00
DAV:   5    -0.216340813510E+03    0.41704E-02   -0.19151E-03   796   0.397E-01    0.168E+00
DAV:   6    -0.216338396721E+03    0.24168E-02   -0.14553E-03   744   0.345E-01    0.122E+00
DAV:   7    -0.216337070057E+03    0.13267E-02   -0.82443E-04   696   0.333E-01    0.891E-01
DAV:   8    -0.216336359644E+03    0.71041E-03   -0.82991E-04   644   0.307E-01    0.635E-01
DAV:   9    -0.216335992091E+03    0.36755E-03   -0.69395E-04   596   0.302E-01    0.463E-01
DAV:  10    -0.216335816985E+03    0.17511E-03   -0.64043E-04   588   0.283E-01    0.336E-01
DAV:  11    -0.216335735688E+03    0.81297E-04   -0.46964E-04   528   0.267E-01    0.235E-01
DAV:  12    -0.216335702200E+03    0.33488E-04   -0.35515E-04   516   0.248E-01    0.168E-01
DAV:  13    -0.216335697977E+03    0.42231E-05   -0.33003E-04   496   0.235E-01    0.120E-01
DAV:  14    -0.216335707030E+03   -0.90532E-05   -0.28234E-04   500   0.211E-01
   1 F= -.21633571E+03 E0= -.21633571E+03  d E =-.113834E-31
```

```
* Integrated atomic properties
# Integrable properties 1 to 4
# Id   cp   ncp   Name  Z   mult     Volume            Pop             Lap          electrons
  1    1    1      O    8   --   8.14640404E+01  9.20962634E+00  1.10192891E-01  7.25996673E+00
  2    2    1      O    8   --   8.14588000E+01  9.20955069E+00 -1.12431843E+00  7.25991041E+00
  3    3    1      O    8   --   8.14587916E+01  9.20959146E+00 -1.11407485E+00  7.25991318E+00
  4    4    2      O    8   --   9.73466313E+01  9.08679169E+00 -2.24522839E+00  7.16175199E+00
  5    5    2      O    8   --   9.73396911E+01  9.08674303E+00  4.42016637E-01  7.16168812E+00
  6    6    2      O    8   --   9.73395989E+01  9.08671602E+00  4.39022153E-01  7.16169268E+00
  7    7    3      O    8   --   8.35334275E+01  9.26794321E+00  6.52556778E+00  7.25061115E+00
  8    8    3      O    8   --   8.35329002E+01  9.26799670E+00 -3.79841625E+00  7.25062596E+00
  9    9    3      O    8   --   8.35329257E+01  9.26792130E+00 -3.78844566E+00  7.25062670E+00
  10   10   2      O    8   --   9.73466048E+01  9.08679250E+00 -2.24524051E+00  7.16175221E+00
  11   11   2      O    8   --   9.73395972E+01  9.08671122E+00  4.39083154E-01  7.16168653E+00
  12   12   2      O    8   --   9.73397287E+01  9.08674822E+00  4.41968900E-01  7.16169431E+00
  13   13   3      O    8   --   8.35328764E+01  9.26792224E+00 -3.78854699E+00  7.25062553E+00
  14   14   3      O    8   --   8.35328197E+01  9.26799747E+00 -3.79829671E+00  7.25062643E+00
  15   15   3      O    8   --   8.35333582E+01  9.26794219E+00  6.52562637E+00  7.25060993E+00
  16   16   1      O    8   --   8.14639845E+01  9.20962669E+00  1.10195245E-01  7.25996601E+00
  17   17   1      O    8   --   8.14587305E+01  9.20958868E+00 -1.11407988E+00  7.25990929E+00
  18   18   1      O    8   --   8.14587691E+01  9.20955238E+00 -1.12423268E+00  7.25991251E+00
  19   19   4      As   33  --   3.93883312E+01  4.11990949E+01  4.65053148E+00  1.20818437E+01
  20   20   4      As   33  --   3.93875329E+01  4.11770408E+01 -2.56681383E-01  1.20818550E+01
  21   21   4      As   33  --   3.93875287E+01  4.11770439E+01 -2.56694302E-01  1.20818552E+01
  22   22   4      As   33  --   3.93875049E+01  4.11917377E+01 -2.58728386E-01  1.20818537E+01
  23   23   4      As   33  --   3.93883698E+01  4.11697014E+01  4.63836275E+00  1.20818459E+01
  24   24   4      As   33  --   3.93875166E+01  4.11917389E+01 -2.58711539E-01  1.20818544E+01
  25   25   5      Er   68  --   8.80620388E+01  5.98399402E+01  4.24570774E-01  6.73765405E+00
  26   26   5      Er   68  --   8.80624439E+01  5.98399519E+01  4.24557809E-01  6.73765919E+00
------------------------------------------------------------------------------------------------
  Sum                            1.98646454E+03  5.32172012E+02 -1.09902587E-10  2.15999991E+02
```

The error bar is the root of the sum of the squares of the two changes in each element's mean. It covers the settings and the choice between these two functionals, and not the choice of how to divide space.

| Element | First run (e) | Lighter settings (e) | HSE06 (e) | ± |
| --- | --- | --- | --- | --- |
| Er | +2.242 | +2.242 | +2.262 | 0.020 |
| As | +2.865 | +2.867 | +2.918 | 0.051 |
| O | -1.204 | -1.205 | -1.224 | 0.019 |

Hirshfeld's rule divides space otherwise. It shares the density at each point among the atoms in proportion to their free, neutral densities, and usually gives smaller charges. Here it was applied to the smooth valence density of the first run.

```
* Integrated atomic properties
# Integrable properties 1 to 4
# Id   cp   ncp   Name  Z   mult     Volume            Pop             Lap          electrons
  1    1    1      O    8   --   5.25686172E+01  8.46541884E+00 -2.48906753E+00  6.30176830E+00
  2    2    1      O    8   --   5.25684651E+01  8.46535165E+00 -2.48860536E+00  6.30176260E+00
  3    3    1      O    8   --   5.25684651E+01  8.46548128E+00 -2.48861548E+00  6.30177050E+00
  4    4    2      O    8   --   6.80077974E+01  8.23325749E+00 -2.09593770E+00  6.28161816E+00
  5    5    2      O    8   --   6.80078542E+01  8.23326585E+00 -2.09497629E+00  6.28162828E+00
  6    6    2      O    8   --   6.80078536E+01  8.23325164E+00 -2.09499671E+00  6.28161056E+00
  7    7    3      O    8   --   5.45649088E+01  8.25368530E+00 -2.39892557E+00  6.30459619E+00
  8    8    3      O    8   --   5.45650002E+01  8.25368970E+00 -2.39700050E+00  6.30460075E+00
  9    9    3      O    8   --   5.45650000E+01  8.25368389E+00 -2.39701028E+00  6.30459294E+00
  10   10   2      O    8   --   6.80077974E+01  8.23325749E+00 -2.09593770E+00  6.28161816E+00
  11   11   2      O    8   --   6.80078542E+01  8.23325165E+00 -2.09499693E+00  6.28161057E+00
  12   12   2      O    8   --   6.80078536E+01  8.23326584E+00 -2.09497608E+00  6.28162827E+00
  13   13   3      O    8   --   5.45650002E+01  8.25368390E+00 -2.39701058E+00  6.30459294E+00
  14   14   3      O    8   --   5.45650000E+01  8.25368970E+00 -2.39700020E+00  6.30460074E+00
  15   15   3      O    8   --   5.45649088E+01  8.25368530E+00 -2.39892557E+00  6.30459619E+00
  16   16   1      O    8   --   5.25686172E+01  8.46541884E+00 -2.48906753E+00  6.30176830E+00
  17   17   1      O    8   --   5.25684651E+01  8.46548128E+00 -2.48861551E+00  6.30177050E+00
  18   18   1      O    8   --   5.25684651E+01  8.46535165E+00 -2.48860534E+00  6.30176260E+00
  19   19   4      As   33  --   9.92657768E+01  3.20103410E+01  5.28387768E+00  1.43202613E+01
  20   20   4      As   33  --   9.92654759E+01  3.20121962E+01  5.28586441E+00  1.43202435E+01
  21   21   4      As   33  --   9.92654768E+01  3.20121962E+01  5.28586496E+00  1.43202435E+01
  22   22   4      As   33  --   9.92654768E+01  3.20109478E+01  5.28588660E+00  1.43202438E+01
  23   23   4      As   33  --   9.92657768E+01  3.20128379E+01  5.28382796E+00  1.43202607E+01
  24   24   4      As   33  --   9.92654759E+01  3.20109478E+01  5.28588606E+00  1.43202438E+01
  25   25   5      Er   68  --   1.70011580E+02  6.72079561E+01  5.08953160E+00  8.37530085E+00
  26   26   5      Er   68  --   1.70011580E+02  6.72079561E+01  5.08953160E+00  8.37530085E+00
------------------------------------------------------------------------------------------------
  Sum                            1.98646454E+03  4.76199550E+02 -2.60591548E-11  2.15999995E+02
```

critic2 took 10.0 s, reading the grids included, with 16 threads (AMD EPYC).

| Element | Valence | Mean N | Hirshfeld charge (e) | Bader charge (e) |
| --- | --- | --- | --- | --- |
| Er | 9 | 8.375 | +0.625 | +2.242 |
| As | 15 | 14.320 | +0.680 | +2.865 |
| O | 6 | 6.296 | -0.296 | -1.204 |

The nominal charges are oxidation states that were assumed with the composition, and not calculated, so they need not be this structure's. Against them the mean Bader charges are Er +2.24 for +3 (75%), As +2.86 for +5 (57%) and O -1.20 for -2 (60%).

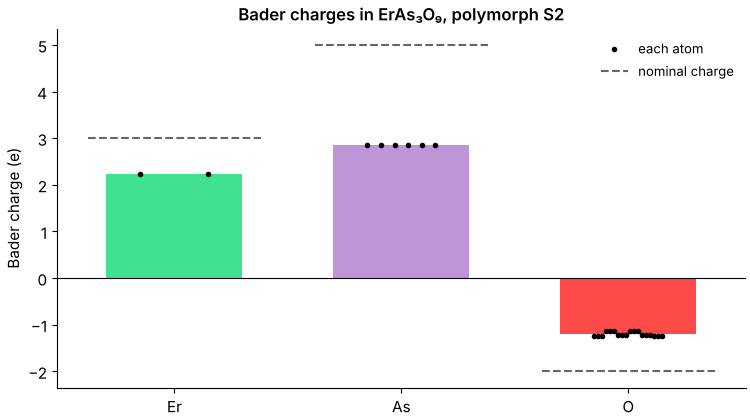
The Bader charge of each atom (dots) and each element's mean (bars), with the assumed nominal charges (dashed).

Neighbours are pairs with no third atom in the sphere that they span, and within 1.2 times either atom's nearest distance, with each distance scaled by the two covalent radii. A contact with under a fifth of the density of the densest one between the same elements is left out, as is one whose line dips twice. Along each pair's straight line the density of all electrons was interpolated, and its least value found. That lies close to the bond critical point of an unbent bond. It is low where closed shells touch, and higher where electrons are shared. Its place divides the distance into two radii.

| Pair | Distance (Å) | In the cell | Least density (e/Å³) | First radius (Å) | Second radius (Å) |
| --- | --- | --- | --- | --- | --- |
| As–O2 | 1.790 | 12 | 1.135 | 0.84 | 0.95 |
| As–O3 | 1.861 | 12 | 0.951 | 0.87 | 0.99 |
| As–O1 | 1.862 | 12 | 0.951 | 0.88 | 0.99 |
| Er–O3 | 2.250 | 6 | 0.466 | 1.19 | 1.06 |
| Er–O1 | 2.277 | 6 | 0.438 | 1.21 | 1.07 |

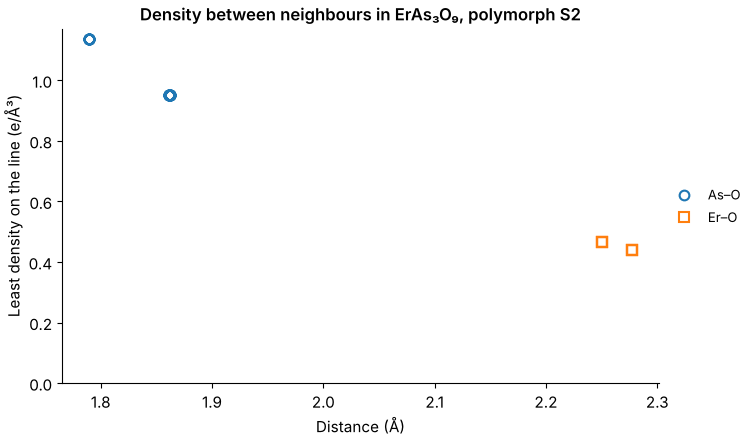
The least electron density on the straight line between each pair of neighbours, against their distance.

This is the density in e/Å³ along the densest contact of each pair of elements, against the share of the way from the first atom to the second.

| Share | As–O, 1.79 Å | Er–O, 2.25 Å |
| --- | --- | --- |
| 0.15 | 64.9 | 57.7 |
| 0.20 | 27.8 | 16.6 |
| 0.25 | 10.7 | 7.2 |
| 0.30 | 4.28 | 3.84 |
| 0.35 | 2.09 | 2.08 |
| 0.40 | 1.36 | 1.13 |
| 0.45 | 1.15 | 0.668 |
| 0.50 | 1.16 | 0.487 |
| 0.55 | 1.3 | 0.48 |
| 0.60 | 1.59 | 0.611 |
| 0.65 | 2.05 | 0.908 |
| 0.70 | 2.75 | 1.46 |
| 0.75 | 3.76 | 2.39 |
| 0.80 | 5.04 | 3.89 |
| 0.85 | 6.8 | 5.95 |

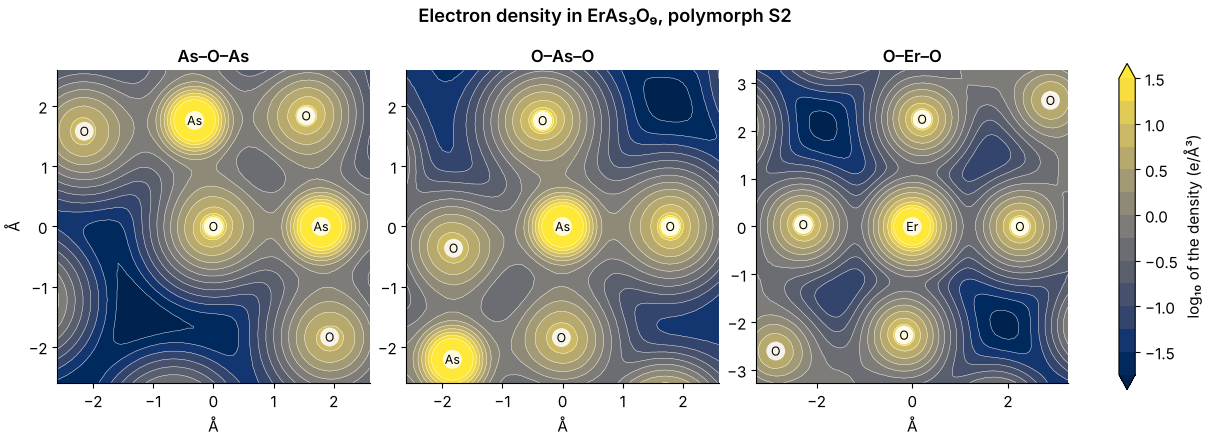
The density of all electrons in planes through As–O–As, O–As–O and O–Er–O, with contours a quarter of a decade apart. Atoms within 0.35 Å of a plane are labelled.

The electron localisation function, ELF, is near 1 where electrons pair, 0.5 in a uniform gas, and near 0 between closed shells. It was found from the smooth valence orbitals on a grid of 30×50×50 points, so it is only qualitative near a nucleus, and means nothing inside the cores. These are its values along the same lines.

| Share | As–O | Er–O |
| --- | --- | --- |
| 0.25 | 0.43 | 0.22 |
| 0.30 | 0.53 | 0.31 |
| 0.35 | 0.63 | 0.32 |
| 0.40 | 0.69 | 0.25 |
| 0.45 | 0.72 | 0.18 |
| 0.50 | 0.74 | 0.18 |
| 0.55 | 0.76 | 0.30 |
| 0.60 | 0.80 | 0.56 |
| 0.65 | 0.82 | 0.78 |
| 0.70 | 0.80 | 0.86 |
| 0.75 | 0.75 | 0.87 |

| Pair | Mean ELF where the density is least |
| --- | --- |
| As–O | 0.69 |
| Er–O | 0.22 |

Its maxima above 0.6 that lie over 0.45 Å from every nucleus mark bonding pairs, lone pairs, or the closed outer shell of an anion or a cation. One this close to a heavy atom can lie inside its core. In a void with almost no density the function is unreliable. Those over 0.5 Å beyond the nearest atom's covalent radius aren't listed. This is the highest beside each site.

| Nearest site | ELF | Fractional position | Distance (Å) | Next nearest | Its distance (Å) |
| --- | --- | --- | --- | --- | --- |
| O2 | 0.90 | 0.267 0.180 0.100 | 0.56 | As | 2.02 |
| O3 | 0.89 | 0.167 0.200 0.800 | 0.60 | Er | 2.10 |
| O1 | 0.88 | 0.800 0.480 0.960 | 0.54 | As | 2.07 |

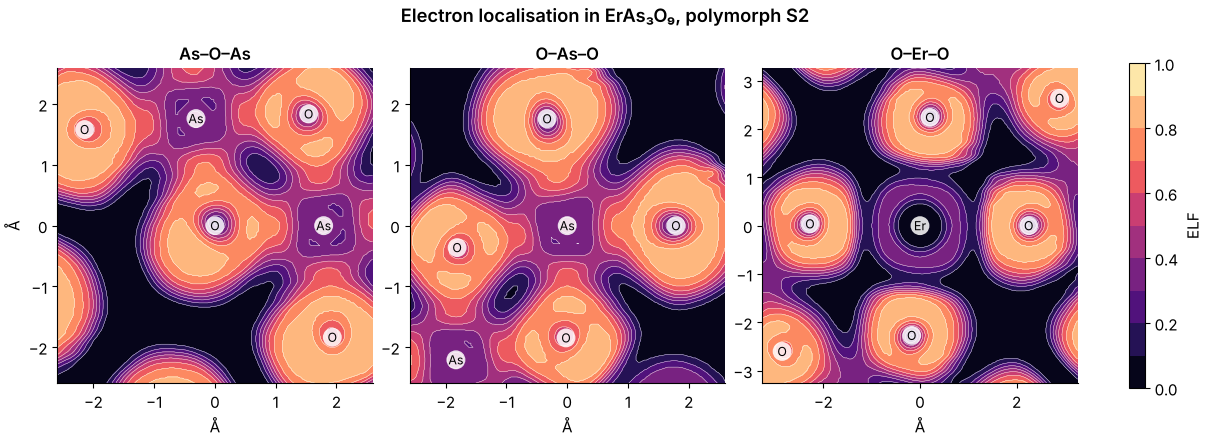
The electron localisation function of the valence electrons in planes through As–O–As, O–As–O and O–Er–O. Atoms within 0.35 Å of a plane are labelled, and values inside their cores mean nothing. Any specks or ragged edges where the density is low are numerical noise.

VASP averages an electron's electrostatic energy in the smooth density over a small sphere round each nucleus. Between atoms of one element, a lower energy tends to bind the core electrons more tightly. It isn't a core level, which also feels exchange and correlation, and the true shape of the atom's own shells inside its sphere. So calculated core levels can split by more or less. These are VASP's values in eV, with the atoms in order of atomic number.

```
 average (electrostatic) potential at core
       1-120.8196       2-120.8196       3-120.8195       4-120.2232       5-120.2231
       6-120.2234       7-120.6734       8-120.6733       9-120.6734      10-120.2232
      11-120.2234      12-120.2231      13-120.6734      14-120.6734      15-120.6734
      16-120.8196      17-120.8195      18-120.8196      19 -39.8399      20 -39.8400
      21 -39.8400      22 -39.8399      23 -39.8400      24 -39.8399      25 -37.8776
      26 -37.8776
```

| Site | Energy at the core (eV) | Below the element's mean (eV) | Madelung potential of the Bader charges (V) | Of the nominal charges (V) |
| --- | --- | --- | --- | --- |
| Er | -37.878 | 0.00 | -21.82 | -31.37 |
| As | -39.840 | 0.00 | -30.94 | -52.72 |
| O1 | -120.820 | +0.25 | +17.89 | +29.39 |
| O2 | -120.223 | -0.35 | +14.82 | +26.65 |
| O3 | -120.673 | +0.10 | +17.36 | +28.68 |

The Madelung potentials are Ewald sums over point charges at the other nuclei. A higher one binds electrons more tightly, but it leaves out the atom's own charge and the shapes of its neighbours, so it need not follow small shifts. Their energy, E = ½ Σ qV, is -19.08 eV per atom with the Bader charges and -53.59 with the nominal ones.
